# The orderings of KRbTlV3Cl9 on framework F1

The nominal charges in KRbTlV3Cl9 are K +1, Rb +1, Tl +1, V +2 and Cl -1. This lists ways in which its elements can be arranged on one framework, each relaxed, atoms and cell together. These energies come from a learned interatomic potential, not from DFT, and are for static structures at zero pressure.

Framework F1 was taken from state S1. In its cell of 60 atoms, K, Rb and Tl share sites, which gives 34650 arrangements. With the shared sites taken as alike it has space group Pnma, and 6 symmetry operations map the cell on itself. 3233 distinct ones were relaxed. A lattice cluster expansion proposed most of them, by importance sampling, but every energy is the potential's own.

The mean cell, in Å and degrees: a 9.197, b 13.237, c 13.969, α 66.6, β 78.4, γ 72.4
Its other atoms, in fractional coordinates:
V 0.060 0.750 0.809
V 0.609 0.250 0.858
V 0.226 0.750 0.976
V 0.441 0.250 0.691
V 0.727 0.751 0.476
V 0.274 0.250 0.525
V 0.894 0.750 0.642
V 0.108 0.251 0.358
V 0.392 0.751 0.143
V 0.942 0.251 0.191
V 0.560 0.752 0.309
V 0.776 0.250 0.024
Cl 0.333 0.665 0.841
Cl 0.786 0.835 0.778
Cl 0.336 0.335 0.827
Cl 0.006 0.668 0.001
Cl 0.029 0.584 0.781
Cl 0.640 0.415 0.885
Cl 0.089 0.915 0.836
Cl 0.113 0.832 0.617
Cl 0.882 0.165 0.889
Cl 0.579 0.084 0.831
Cl 0.557 0.168 0.050
Cl 0.661 0.332 0.665
Cl 0.000 0.666 0.506
Cl 0.453 0.837 0.445
Cl 0.001 0.336 0.494
Cl 0.674 0.668 0.668
Cl 0.696 0.586 0.448
Cl 0.305 0.415 0.553
Cl 0.757 0.916 0.503
Cl 0.779 0.834 0.283
Cl 0.548 0.165 0.555
Cl 0.244 0.085 0.497
Cl 0.222 0.167 0.717
Cl 0.328 0.333 0.333
Cl 0.666 0.667 0.173
Cl 0.119 0.835 0.112
Cl 0.669 0.336 0.160
Cl 0.340 0.669 0.335
Cl 0.361 0.585 0.116
Cl 0.972 0.417 0.219
Cl 0.422 0.917 0.169
Cl 0.444 0.833 0.950
Cl 0.216 0.167 0.222
Cl 0.913 0.086 0.164
Cl 0.888 0.169 0.383
Cl 0.995 0.333 0.999
The shared sites:
1 0.225 0.087 0.973
2 0.441 0.913 0.692
3 0.284 0.413 0.032
4 0.386 0.587 0.635
5 0.890 0.087 0.641
6 0.111 0.916 0.360
7 0.948 0.414 0.698
8 0.052 0.588 0.302
9 0.560 0.089 0.308
10 0.776 0.914 0.026
11 0.615 0.415 0.365
12 0.718 0.588 0.968

Each line gives the elements on the shared sites in that order, the space group before relaxing if it isn't P1, the number of arrangements that symmetry makes the same as this one, the relaxed volume in Å³/atom, and the energy in meV per atom above the lowest state of KRbTlV3Cl9 that the search found. These are the 100 lowest of the 3233, in no order.

K K Tl Rb K K Tl Rb Tl Tl Rb Rb, ×6, 24.67, +0.2
Rb K Tl Rb K K Rb Rb K Tl Tl Tl, ×6, 24.67, +0.4
Tl K Tl Rb Tl K Tl Rb K K Rb Rb, ×6, 24.67, +0.3
K Tl Rb Rb Rb K Tl Tl K K Rb Tl, ×6, 24.67, +0.5
Tl Rb K Tl Rb Tl Tl K Rb Rb K K, P-1, ×3, 24.67, +0.3
Rb K Tl Tl K K Tl Rb K Tl Rb Rb, ×6, 24.66, +0.4
K Tl K Tl Tl K Rb Rb K Tl Rb Rb, ×6, 24.68, +0.5
Tl Rb K Tl Rb Rb K Tl Rb Tl K K, ×6, 24.68, +0.3
K K Rb Rb Tl Tl Tl Rb K K Rb Tl, ×6, 24.68, +0.3
Rb Tl Tl Tl Tl Rb K K Rb Rb K K, ×6, 24.67, +0.3
Tl Rb K K Rb Tl Tl K Rb Rb Tl K, ×6, 24.68, +0.3
Tl Rb Tl K Rb Tl K Tl Rb Rb K K, P-1, ×3, 24.67, +0.2
K Tl Rb Tl K Tl Rb Rb K K Tl Rb, ×6, 24.67, +0.3
Rb K Tl Rb K K Tl Rb K Tl Tl Rb, ×6, 24.67, +0.4
Tl Rb K K Rb Tl K Tl Tl Rb Rb K, ×6, 24.67, +0.4
K Tl Tl Rb Tl K Rb Rb K K Tl Rb, ×6, 24.66, +0.2
Tl K Rb Tl K Tl Rb Rb K K Rb Tl, ×6, 24.67, +0.2
K Tl Rb Tl K K Tl Rb K Tl Rb Rb, ×6, 24.68, +0.2
K Tl Tl K Tl K Rb Rb K Tl Rb Rb, ×6, 24.68, +0.5
Tl K Rb Tl K K Rb Rb Tl K Rb Tl, ×6, 24.68, +0.2
Tl K Rb Rb K Tl Rb Tl Tl K Rb K, ×6, 24.68, +0.5
Rb Tl K Tl Tl Rb K K Rb Rb Tl K, ×6, 24.67, +0.2
Rb Rb Rb K Tl Rb K Tl Tl Tl K K, ×6, 24.67, +0.5
Tl Tl Tl K Rb Rb K K Rb Rb K Tl, ×6, 24.67, +0.2
K Tl Tl Rb K K Rb Tl K Tl Rb Rb, ×6, 24.67, +0.3
Rb Rb Tl Tl Rb Tl K K Rb Tl K K, ×6, 24.67, +0.2
Tl Tl K Tl Rb Rb Rb K Tl Rb K K, ×6, 24.67, +0.5
K K Rb Rb K Tl Tl Tl Tl K Rb Rb, ×6, 24.67, +0.2
K K Rb Tl Tl K Tl Rb K Tl Rb Rb, ×6, 24.67, +0.2
K Rb Tl Tl K K Rb Tl Tl K Rb Rb, ×6, 24.67, +0.5
Tl K Rb Tl K K Tl Rb Tl K Rb Rb, ×6, 24.67, +0.3
Rb Tl Tl K Tl Rb K Tl Rb Rb K K, P-1, ×3, 24.68, +0.3
Rb Tl K K Tl Rb Tl K Rb Rb Tl K, ×6, 24.67, +0.2
Rb Rb K Tl Rb Tl K Tl Rb Tl K K, ×6, 24.67, +0.3
Tl Tl Rb K Tl Rb K K Rb Rb K Tl, ×6, 24.67, +0.4
K K Tl Rb K Tl Rb Tl Tl K Rb Rb, ×6, 24.67, +0.2
K K Tl Tl Tl K Rb Rb K Tl Rb Rb, P-1, ×3, 24.67, +0.2
Tl K Tl Rb K K Rb Rb K Tl Rb Tl, P-1, ×3, 24.67, +0.2
Rb Tl K Tl Tl Rb Tl K Rb Rb K K, P-1, ×3, 24.67, +0.2
Rb Rb K K Rb Tl Tl K Rb Tl Tl K, ×6, 24.67, +0.2
K Tl Tl Rb K K Tl Rb Rb K Tl Rb, ×6, 24.66, +0.4
Tl Rb K K Rb Tl K Rb Rb Tl Tl K, ×6, 24.67, +0.4
Tl Tl K K Tl Rb Rb K Rb Rb K Tl, ×6, 24.67, +0.4
Rb Rb K K Tl Rb K K Tl Rb Tl Tl, ×6, 24.67, +0.3
Tl K Tl Tl K Tl Rb Rb K K Rb Rb, ×6, 24.67, +0.3
Tl Rb K K Rb Rb Tl Tl Rb Tl K K, P-1, ×3, 24.68, +0.3
K K Rb Tl Tl Tl Rb Tl K K Rb Rb, ×6, 24.67, +0.3
Tl Rb K K Tl Rb Tl K Rb Rb K Tl, ×6, 24.67, +0.2
K K Rb Tl K Tl Rb Tl Tl K Rb Rb, ×6, 24.67, +0.2
K K Tl Rb K Tl Rb Rb Tl K Rb Tl, ×6, 24.67, +0.2
Rb Tl Tl K Rb Rb K K Tl Rb Tl K, ×6, 24.67, +0.3
Rb Tl K K Rb Rb Tl Tl Tl Rb K K, P-1, ×3, 24.67, +0.2
Tl Rb K Tl Rb Rb K K Rb Tl K Tl, ×6, 24.67, +0.3
K K Rb Rb Tl K Tl Rb K Tl Rb Tl, P-1, ×3, 24.67, +0.2
Tl Rb K K Tl Rb K Tl Rb Rb Tl K, ×6, 24.67, +0.2
Tl K Rb Rb K Tl Tl Rb K K Rb Tl, ×6, 24.67, +0.2
Tl Rb Tl K Rb Rb K K Tl Rb K Tl, ×6, 24.67, +0.2
Tl Rb Tl K Tl Rb K K Rb Tl K Rb, ×6, 24.67, +0.4
Tl Tl K Tl Tl Rb Rb K Rb Rb K K, ×6, 24.67, +0.4
Tl Tl K Rb Rb Tl Tl K Rb Rb K K, ×6, 24.67, +0.5
Tl Rb Tl K Tl Rb K Tl Rb Rb K K, ×6, 24.67, +0.2
Rb Tl K K Rb Tl Tl Tl Rb Rb K K, ×6, 24.67, +0.2
Rb Tl Tl K Rb Tl K K Rb Rb Tl K, ×6, 24.66, +0.2
Rb Rb Tl Tl Tl Tl K K Rb Rb K K, ×6, 24.67, +0.2
K Tl Rb Rb K Tl Rb Rb K K Tl Tl, ×6, 24.67, +0.3
Tl Tl K K Rb Rb Tl K Rb Rb Tl K, ×6, 24.67, +0.3
Rb Rb K Tl Tl Rb K K Rb Tl Tl K, ×6, 24.67, +0.2
Rb Rb Tl K Tl Rb K K Tl Tl K Rb, ×6, 24.67, +0.5
K K Rb Rb K K Tl Rb Tl Tl Tl Rb, ×6, 24.67, +0.3
Rb Tl K K Rb Tl K K Rb Tl Tl Rb, ×6, 24.66, +0.4
K K Tl Tl Tl Tl Rb Rb K K Rb Rb, ×6, 24.67, +0.3
Rb Tl K Tl Rb Rb Tl K Tl Rb K K, ×6, 24.67, +0.2
Tl K Tl Rb Tl K Rb Tl K K Rb Rb, ×6, 24.67, +0.3
Rb Rb K Tl Tl Tl K Tl Rb Rb K K, ×6, 24.67, +0.3
K K Rb Tl Tl Rb Rb Tl K K Rb Tl, ×6, 24.66, +0.5
Tl K Rb Tl Tl K Rb Rb K K Rb Tl, ×6, 24.66, +0.2
K Tl Tl Rb K Tl Rb Rb K K Tl Rb, ×6, 24.67, +0.2
K Rb Tl Tl Tl K Rb Tl K K Rb Rb, ×6, 24.67, +0.4
Tl Tl K Rb Rb Tl K K Rb Rb Tl K, ×6, 24.67, +0.5
Rb Tl K K Rb Rb Tl K Tl Rb Tl K, ×6, 24.67, +0.3
K Tl Tl Tl K Tl Rb Rb K K Rb Rb, ×6, 24.67, +0.3
Rb Tl K Rb Rb Tl Tl K Rb Tl K K, ×6, 24.66, +0.4
Tl Tl K Tl Rb Rb K K Rb Rb Tl K, ×6, 24.68, +0.3
K K Rb Rb K K Rb Rb Tl Tl Tl Tl, P-1, ×3, 24.67, +0.3
Rb Rb Tl K Tl Tl K K Rb Tl K Rb, ×6, 24.66, +0.4
Rb Rb Tl K Rb Tl K K Tl Rb K Tl, ×6, 24.67, +0.2
K K Tl Rb Tl K Tl Rb K Tl Rb Rb, ×6, 24.67, +0.2
Tl Tl Tl Tl Rb Rb K K Rb Rb K K, P-1, ×3, 24.67, +0.3
K K Rb Rb Tl K Rb Tl K Tl Tl Rb, P-1, ×3, 24.67, +0.3
Tl K Tl Rb K K Rb Rb K Tl Tl Rb, ×6, 24.67, +0.2
K K Tl Rb Tl K Rb Rb Tl K Tl Rb, ×6, 24.67, +0.3
K Tl Tl Rb K K Rb Rb K Tl Rb Tl, ×6, 24.68, +0.3
Rb Tl K Tl Tl Tl Rb K Rb Rb K K, ×6, 24.67, +0.4
K K Rb Tl K Tl Rb Rb K Tl Rb Tl, ×6, 24.68, +0.3
Rb Rb Tl K Rb Tl K K Rb Tl K Tl, ×6, 24.66, +0.2
K Tl Tl Rb K K Rb Rb Tl K Tl Rb, ×6, 24.67, +0.2
K Rb Rb Rb K K Tl Tl Tl K Rb Tl, ×6, 24.67, +0.4
Rb Tl K K Rb Tl Tl K Rb Rb Tl K, ×6, 24.67, +0.2
K Rb Rb Tl K K Rb Tl Tl K Tl Rb, ×6, 24.67, +0.4
Rb Rb K Tl Rb Rb K K Tl Tl K Tl, ×6, 24.67, +0.3

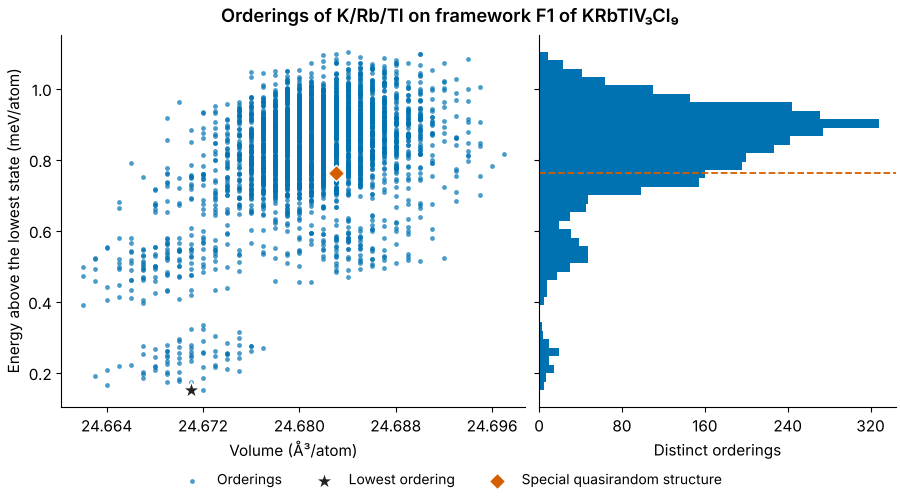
A sample of 3,233 orderings of K/Rb/Tl in the 60-atom cell of framework F1, weighted towards low energies, lies from +0.2 to +1.1 meV/atom once relaxed. The special quasirandom structure lies at +0.8.
